# The electronic properties of each polymorph of Ga2Sb5F21

The nominal charges in Ga2Sb5F21 are Ga +3, Sb +3 and F -1. A search with a learned interatomic potential found its low states, of which a few were chosen to stand for the rest. The states were relaxed in DFT (VASP 6.6.1, r²SCAN+rVV10, PAW, a cutoff of 600 eV, no spin-orbit coupling and no U), keeping their symmetry. They were picked by the potential's energies, as the lowest states of the close polymorphs and of some unlike ones, so some low states are left out. The relaxations used a coarser k-mesh than the final energies and bands. A structure is given by its space group, its conventional cell in Å and degrees, and one atom of each site, with its Wyckoff position and fractional coordinates. Wave vectors and meshes refer to the primitive cell that was calculated, which isn't always the one printed. An atom's neighbours are those within 1.2 times the distance of its nearest, with each distance scaled by the two atoms' covalent radii, and any within the sum of those radii.

The states, with their space group (at a looser tolerance than in the listed structures), their energy in meV per atom above the lowest in DFT and in the learned potential, their volume in Å³/atom, and their r²SCAN+rVV10 gap in eV:
S2 (an ordered state), P1: 0.0, +1.2, 14.29, 5.01 (7.98 in the hybrid)
S1 (an ordered state), C2: +0.1, 0.0, 14.41, 4.90 (7.88 in the hybrid)
S5 (an ordered state), P1: +0.2, +1.8, 14.69, 5.21 (8.08 in the hybrid)
S3 (an ordered state), P1: +0.7, +1.7, 14.70, 5.17 (8.09 in the hybrid)
S6 (an ordered state), P1: +1.6, +2.5, 14.38, 5.06 (8.03 in the hybrid)
S4 (an ordered state), P1: +4.0, +1.7, 14.79, 5.18 (8.21 in the hybrid)
S7 (an ordered state), P1: +5.2, +2.8, 14.90, 4.67 (7.57 in the hybrid)
S8 (an ordered state), P1: +5.2, +3.4, 14.88, 5.37 (8.42 in the hybrid)
S10 (an ordered state), P1: +5.8, +3.5, 15.01, 5.32 (8.41 in the hybrid)
S23 (an ordered state), P1: +7.9, +5.2, 15.01, 4.76 (7.65 in the hybrid)
S18 (an ordered state), P1: +8.7, +4.8, 15.21, 5.13 (7.99 in the hybrid)
S96 (an ordered state), P1: +11.4, +7.9, 14.97, 4.53 (7.42 in the hybrid)
S69 (an ordered state), P1: +11.9, +7.2, 15.41, 4.99 (7.86 in the hybrid)
S114 (an ordered state), P1: +12.5, +8.3, 15.40, 5.13 (8.06 in the hybrid)
S185 (an ordered state), P1: +15.1, +9.3, 15.36, 4.95 (7.84 in the hybrid)
S870 (an ordered state), P1: +15.3, +15.8, 14.74, 4.96 (7.89 in the hybrid)
S372 (an ordered state), P1: +16.3, +11.6, 15.27, 4.94 (7.98 in the hybrid)
S271 (an ordered state), P1: +16.7, +10.5, 15.84, 5.11 (8.00 in the hybrid)
S605 (an ordered state), P1: +18.4, +13.6, 15.63, 5.07 (8.02 in the hybrid)
S489 (an ordered state), P1: +20.5, +12.5, 15.79, 5.00 (8.03 in the hybrid)
S444 (an ordered state), P1: +21.2, +12.2, 16.24, 4.70 (7.55 in the hybrid)
S486 (an ordered state), P1: +21.4, +12.5, 15.98, 4.94 (7.96 in the hybrid)
S677 (an ordered state), P1: +21.5, +14.3, 15.82, 4.84 (7.87 in the hybrid)
S3003 (an ordered state, assigned to no polymorph), C2: +34.2, +36.2, 14.39, 5.13 (8.15 in the hybrid)
The hybrid's share of exact exchange is 1/ε∞. For S8, S10, S18, S69, S114, S185, S271, S372, S486, S489, S605, S677, S870, S3003, S1, S23, S444, S7, S96, S3, S5 and S6 it was taken from another low structure's ε∞. Any other ordering takes its framework's.

The polymorphs in DFT, with the static energy of the lowest state calculated for each, in meV per atom above the lowest of all and then against the competing mixture:
S2: 0.0, +27.2
S1: +0.1, +27.3
S5: +0.2, +27.4
S3: +0.7, +27.9
S6: +1.6, +28.8
S4: +4.0, +31.2
S7: +5.2, +32.4
S8: +5.2, +32.4
S10: +5.8, +33.0
S23: +7.9, +35.1
S18: +8.7, +35.9
S96: +11.4, +38.6
S69: +11.9, +39.1
S114: +12.5, +39.7
S185: +15.1, +42.3
S870: +15.3, +42.5
S372: +16.3, +43.5
S271: +16.7, +43.9
S605: +18.4, +45.6
S489: +20.5, +47.7
S444: +21.2, +48.4
S486: +21.4, +48.6
S677: +21.5, +48.7
In static DFT Ga2Sb5F21 lies 27.2 meV/atom above GaF3 and SbF3, which are DFT's lowest mixture of the solids that the potential put in a mixture at any temperature. With the potential's free energies shifted by DFT, the lowest polymorph with DFT and its free energy above the products in meV per atom are S2 at +27.6 at 100 K, S2 at +28.5 at 300 K, S2 at +29.2 at 450 K, S2 at +29.8 at 600 K and S2 at +99.9 at 900 K. On that basis, at 100, 300, 450 and 600 K Ga2Sb5F21 is unstable, and would split into GaF3 and SbF3; at 900 K it is unstable, and would split into GaF3 and SbF3 gas.

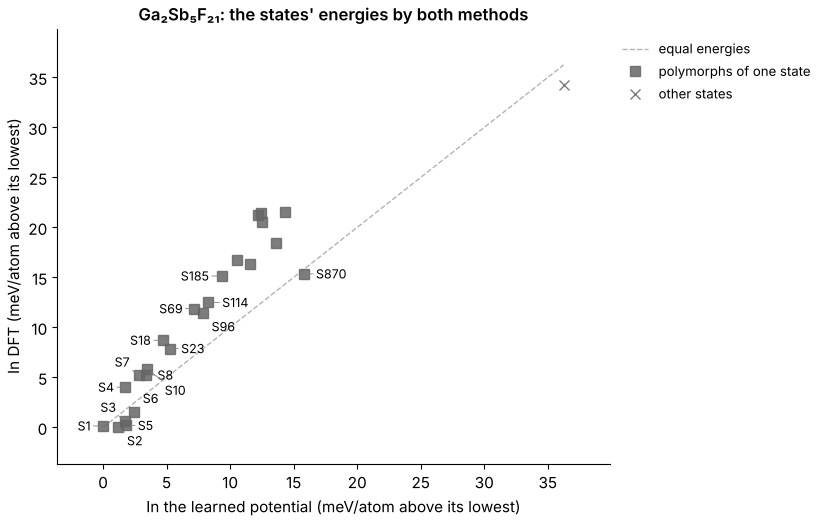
The static energies of the 24 states relaxed in r²SCAN+rVV10 against the learned potential's, by polymorph. DFT puts S2 lowest, and the potential's lowest of these, S1, 0.1 meV/atom above it. After a common shift the two differ by 3.3 meV/atom, as a root mean square.

## Each polymorph's properties

The polymorphs' properties are for static structures, with no thermal expansion and no shift of the gap by vibrations.

Polymorph S2, which is taken as one ordered structure:
volume: 14.29 Å³/atom
r²SCAN+rVV10 gap: 5.013 eV
r²SCAN+rVV10 direct gap: 5.171 eV
gap in the hybrid: 7.981 eV
mean inverse hole mass: 0.23 per electron mass
mean inverse electron mass: 0.86 per electron mass
framework's ε∞: 2.70

Polymorph S1, which is taken as one ordered structure:
volume: 14.41 Å³/atom
r²SCAN+rVV10 gap: 4.895 eV
r²SCAN+rVV10 direct gap: 5.230 eV
gap in the hybrid: 7.884 eV
mean inverse hole mass: 0.26 per electron mass
mean inverse electron mass: 0.99 per electron mass

Polymorph S5, which is taken as one ordered structure:
volume: 14.69 Å³/atom
r²SCAN+rVV10 gap: 5.213 eV
r²SCAN+rVV10 direct gap: 5.340 eV
gap in the hybrid: 8.084 eV
mean inverse hole mass: 0.21 per electron mass
mean inverse electron mass: 0.75 per electron mass

Polymorph S3, which is taken as one ordered structure:
volume: 14.70 Å³/atom
r²SCAN+rVV10 gap: 5.170 eV
r²SCAN+rVV10 direct gap: 5.387 eV
gap in the hybrid: 8.090 eV
mean inverse hole mass: 0.23 per electron mass
mean inverse electron mass: 0.90 per electron mass

Polymorph S6, which is taken as one ordered structure:
volume: 14.38 Å³/atom
r²SCAN+rVV10 gap: 5.065 eV
r²SCAN+rVV10 direct gap: 5.067 eV
gap in the hybrid: 8.027 eV
mean inverse hole mass: 0.10 per electron mass
mean inverse electron mass: 0.47 per electron mass

Polymorph S4, which is taken as one ordered structure:
volume: 14.79 Å³/atom
r²SCAN+rVV10 gap: 5.184 eV
r²SCAN+rVV10 direct gap: 5.276 eV
gap in the hybrid: 8.210 eV
mean inverse hole mass: 0.28 per electron mass
mean inverse electron mass: 0.70 per electron mass
framework's ε∞: 2.60

Polymorph S7, which is taken as one ordered structure:
volume: 14.90 Å³/atom
r²SCAN+rVV10 gap: 4.674 eV
r²SCAN+rVV10 direct gap: 5.010 eV
gap in the hybrid: 7.573 eV
mean inverse hole mass: 0.24 per electron mass
mean inverse electron mass: 0.98 per electron mass

Polymorph S8, which is taken as one ordered structure:
volume: 14.88 Å³/atom
r²SCAN+rVV10 gap: 5.369 eV
r²SCAN+rVV10 direct gap: 5.456 eV
gap in the hybrid: 8.417 eV
mean inverse hole mass: 0.18 per electron mass
mean inverse electron mass: 0.43 per electron mass

Polymorph S10, which is taken as one ordered structure:
volume: 15.01 Å³/atom
r²SCAN+rVV10 gap: 5.320 eV
r²SCAN+rVV10 direct gap: 5.431 eV
gap in the hybrid: 8.410 eV
mean inverse hole mass: 0.30 per electron mass
mean inverse electron mass: 0.83 per electron mass

Polymorph S23, which is taken as one ordered structure:
volume: 15.01 Å³/atom
r²SCAN+rVV10 gap: 4.763 eV
r²SCAN+rVV10 direct gap: 4.873 eV
gap in the hybrid: 7.653 eV
mean inverse hole mass: 0.24 per electron mass
mean inverse electron mass: 0.76 per electron mass

Polymorph S18, which is taken as one ordered structure:
volume: 15.21 Å³/atom
r²SCAN+rVV10 gap: 5.134 eV
r²SCAN+rVV10 direct gap: 5.171 eV
gap in the hybrid: 7.986 eV
mean inverse hole mass: 0.38 per electron mass
mean inverse electron mass: 0.55 per electron mass

Polymorph S96, which is taken as one ordered structure:
volume: 14.97 Å³/atom
r²SCAN+rVV10 gap: 4.534 eV
r²SCAN+rVV10 direct gap: 4.671 eV
gap in the hybrid: 7.417 eV
mean inverse hole mass: 0.58 per electron mass
mean inverse electron mass: 1.01 per electron mass

Polymorph S69, which is taken as one ordered structure:
volume: 15.41 Å³/atom
r²SCAN+rVV10 gap: 4.992 eV
r²SCAN+rVV10 direct gap: 5.056 eV
gap in the hybrid: 7.857 eV
mean inverse hole mass: 0.28 per electron mass
mean inverse electron mass: 0.61 per electron mass

Polymorph S114, which is taken as one ordered structure:
volume: 15.40 Å³/atom
r²SCAN+rVV10 gap: 5.128 eV
r²SCAN+rVV10 direct gap: 5.199 eV
gap in the hybrid: 8.057 eV
mean inverse hole mass: 0.16 per electron mass
mean inverse electron mass: 0.59 per electron mass

Polymorph S185, which is taken as one ordered structure:
volume: 15.36 Å³/atom
r²SCAN+rVV10 gap: 4.948 eV
r²SCAN+rVV10 direct gap: 5.000 eV
gap in the hybrid: 7.843 eV
mean inverse hole mass: 0.30 per electron mass
mean inverse electron mass: 0.85 per electron mass

Polymorph S870, which is taken as one ordered structure:
volume: 14.74 Å³/atom
r²SCAN+rVV10 gap: 4.960 eV
r²SCAN+rVV10 direct gap: 5.127 eV
gap in the hybrid: 7.895 eV
mean inverse hole mass: 0.25 per electron mass
mean inverse electron mass: 0.81 per electron mass

Polymorph S372, which is taken as one ordered structure:
volume: 15.27 Å³/atom
r²SCAN+rVV10 gap: 4.938 eV
r²SCAN+rVV10 direct gap: 4.980 eV
gap in the hybrid: 7.977 eV
mean inverse hole mass: 0.30 per electron mass
mean inverse electron mass: 0.68 per electron mass

Polymorph S271, which is taken as one ordered structure:
volume: 15.84 Å³/atom
r²SCAN+rVV10 gap: 5.112 eV
r²SCAN+rVV10 direct gap: 5.112 eV
gap in the hybrid: 8.002 eV
mean inverse hole mass: 0.30 per electron mass
mean inverse electron mass: 0.51 per electron mass

Polymorph S605, which is taken as one ordered structure:
volume: 15.63 Å³/atom
r²SCAN+rVV10 gap: 5.072 eV
r²SCAN+rVV10 direct gap: 5.123 eV
gap in the hybrid: 8.021 eV
mean inverse hole mass: 0.48 per electron mass
mean inverse electron mass: 0.72 per electron mass

Polymorph S489, which is taken as one ordered structure:
volume: 15.79 Å³/atom
r²SCAN+rVV10 gap: 5.005 eV
r²SCAN+rVV10 direct gap: 5.256 eV
gap in the hybrid: 8.034 eV
mean inverse hole mass: 0.24 per electron mass
mean inverse electron mass: 1.06 per electron mass

Polymorph S444, which is taken as one ordered structure:
volume: 16.24 Å³/atom
r²SCAN+rVV10 gap: 4.701 eV
r²SCAN+rVV10 direct gap: 4.980 eV
gap in the hybrid: 7.552 eV
mean inverse hole mass: 0.55 per electron mass
mean inverse electron mass: 1.00 per electron mass

Polymorph S486, which is taken as one ordered structure:
volume: 15.98 Å³/atom
r²SCAN+rVV10 gap: 4.941 eV
r²SCAN+rVV10 direct gap: 5.200 eV
gap in the hybrid: 7.964 eV
mean inverse hole mass: 0.35 per electron mass
mean inverse electron mass: 0.59 per electron mass

Polymorph S677, which is taken as one ordered structure:
volume: 15.82 Å³/atom
r²SCAN+rVV10 gap: 4.843 eV
r²SCAN+rVV10 direct gap: 5.176 eV
gap in the hybrid: 7.871 eV
mean inverse hole mass: 0.54 per electron mass
mean inverse electron mass: 0.65 per electron mass

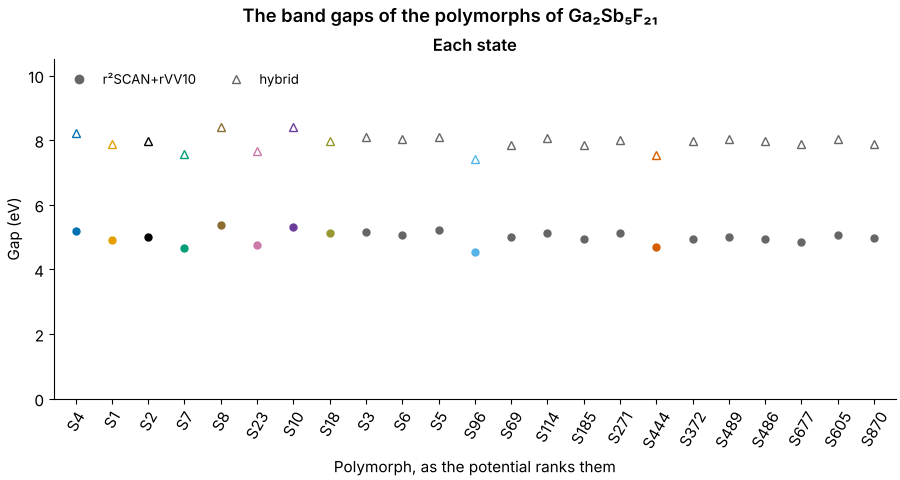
The gaps of each polymorph's states that have DFT, with the hybrid's as triangles; in r²SCAN+rVV10 S4 has 5.18 eV.

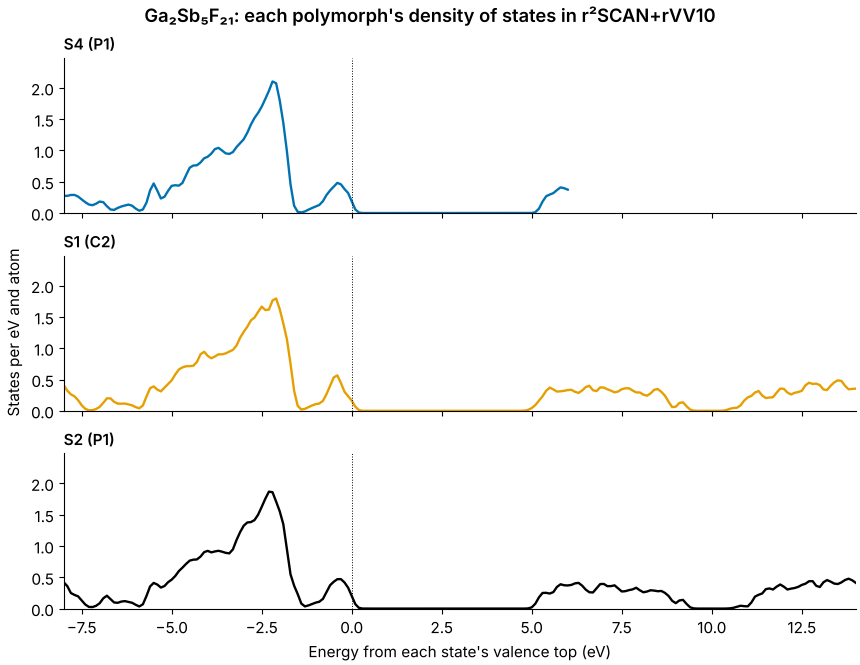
The density of states of S4, S1 and S2, the lowest 3 polymorphs in the potential at 300 K that have DFT. Each state's valence top is put at 0, and each is smeared by 0.1 eV.
